# The statistical mechanics of Mn2NiHgO6

The nominal charges in Mn2NiHgO6 are Mn +4, Ni +2, Hg +2 and O -2. This works out the orderings within each of its polymorphs, which polymorph is lowest at each temperature, and whether it would split into other compounds. These energies come from a learned interatomic potential, not from DFT, and are for static structures at zero pressure. Heights are in meV per atom above the lowest state that the search found. A structure is given by its space group, its conventional cell in Å and degrees, and one atom of each site, with its Wyckoff position and fractional coordinates. Wave vectors and meshes refer to the primitive cell that was calculated, which isn't always the one printed. An atom's neighbours are those within 1.2 times the distance of its nearest, with each distance scaled by the two atoms' covalent radii, and any within the sum of those radii.

## Exchanges

The energy in eV to exchange two atoms and relax, from the cheapest to the dearest exchange tried:
In S1, in a cell of 60 atoms: Mn with Ni, 1.15 to 1.26; Mn with Hg, 3.34 to 3.94; Ni with Hg, 1.29 to 1.41.
In S2, in a cell of 40 atoms: Mn with Ni, 0.93 to 1.52; Mn with Hg, 2.61 to 4.60; Ni with Hg, 0.94 to 1.23.
In S3, in a cell of 60 atoms: Mn with Ni, 0.79 to 1.31; Mn with Hg, 2.83 to 3.34; Ni with Hg, 0.50 to 2.63.
In S4, in a cell of 60 atoms: Mn with Ni, 0.77 to 1.40; Mn with Hg, 2.56 to 3.73; Ni with Hg, 1.02 to 2.57.
In S5, in a cell of 40 atoms: Mn with Ni, 0.64 to 1.11; Mn with Hg, 2.37 to 4.13; Ni with Hg, 1.21 to 2.09.
In S6, in a cell of 60 atoms: Mn with Ni, 0.57 to 1.34; Mn with Hg, 2.84 to 4.28; Ni with Hg, 0.72 to 2.34.
In S7, in a cell of 60 atoms: Mn with Ni, 0.81 to 1.25; Mn with Hg, 2.84 to 3.89; Ni with Hg, 0.85 to 2.59.
In S8, in a cell of 60 atoms: Mn with Ni, 0.77 to 1.31; Mn with Hg, 3.00 to 4.41; Ni with Hg, 1.95 to 2.34.
In S9, in a cell of 40 atoms: Mn with Ni, 0.90 to 1.52; Mn with Hg, 1.70 to 4.99; Ni with Hg, 0.67 to 1.01.
In S10, in a cell of 60 atoms: Mn with Ni, 0.77 to 1.31; Mn with Hg, 3.13 to 4.43; Ni with Hg, 1.46 to 2.23.
In S11, in a cell of 30 atoms: Mn with Ni, 0.16 to 1.38; Mn with Hg, 2.21 to 2.76; Ni with Hg, 1.08 to 1.96.

## Framework F1

Framework F1 was taken from state S3. In its cell of 60 atoms, Ni and Hg share sites, which gives 924 arrangements. With the shared sites taken as alike it has space group P-1, and 6 symmetry operations map the cell on itself. Symmetry leaves 166 distinct ones, and all were relaxed. In 103 the atoms left the framework as they relaxed.

At 300 K, kT = 0.02585 eV. For F1, the 10 largest terms g exp(−ΔE/kT), with ΔE in eV for the cell of 60 atoms above its lowest ordering, and g the number of arrangements that an ordering stands for:
1 × exp(−0.0000/0.02585) = 1
6 × exp(−0.4966/0.02585) = 2.725e-08
6 × exp(−0.8278/0.02585) = 7.454e-14
6 × exp(−0.8442/0.02585) = 3.947e-14
6 × exp(−0.9322/0.02585) = 1.311e-15
3 × exp(−1.0465/0.02585) = 7.895e-18
3 × exp(−1.0739/0.02585) = 2.727e-18
6 × exp(−1.1102/0.02585) = 1.339e-18
2 × exp(−1.2819/0.02585) = 5.835e-22
6 × exp(−1.3300/0.02585) = 2.721e-22
The other 156 orderings add 0.
Z = 1, so F = −kT ln Z = 0.0000 eV for the cell, or 0.00 meV/atom. The mean ΔE is 0.0000 eV, so S = ln Z + ⟨ΔE⟩/kT = 0.000 + 0.000 = 0.000 k for the cell, against ln 924 = 6.829 k for a random arrangement.

At 900 K, kT = 0.07756 eV. For F1, the 10 largest terms g exp(−ΔE/kT), with ΔE in eV for the cell of 60 atoms above its lowest ordering, and g the number of arrangements that an ordering stands for:
1 × exp(−0.0000/0.07756) = 1
6 × exp(−0.4966/0.07756) = 0.009936
6 × exp(−0.8278/0.07756) = 0.000139
6 × exp(−0.8442/0.07756) = 0.0001124
6 × exp(−0.9322/0.07756) = 3.614e-05
3 × exp(−1.0465/0.07756) = 4.142e-06
6 × exp(−1.1102/0.07756) = 3.64e-06
3 × exp(−1.0739/0.07756) = 2.906e-06
6 × exp(−1.3300/0.07756) = 2.14e-07
2 × exp(−1.2819/0.07756) = 1.326e-07
The other 156 orderings add 1.509e-07.
Z = 1.01, so F = −kT ln Z = -0.0008 eV for the cell, or -0.01 meV/atom. The mean ΔE is 0.0051 eV, so S = ln Z + ⟨ΔE⟩/kT = 0.010 + 0.066 = 0.076 k for the cell, against ln 924 = 6.829 k for a random arrangement.

For F1 against temperature: the mean energy and the free energy of the arrangements (meV/atom above the lowest state, without vibrations), their entropy and heat capacity (k per atom), the lowest ordering's share, and the Warren–Cowley parameters of nearest shared sites (Ni-Hg), which are negative where unlike neighbours are commoner than by chance. Where the atoms' sizes differ much, that shell can miss the longer bonds, and since the parameters are normalised by the overall composition they can then pass their usual bounds. An ordering's symmetry copies count as arrangements here. A random arrangement's entropy is 0.114 k per atom.
100 K: E +3.5, F +3.5, S 0.000, C 0.000, lowest 100%, α 1.00
200 K: E +3.5, F +3.5, S 0.000, C 0.000, lowest 100%, α 1.00
300 K: E +3.5, F +3.5, S 0.000, C 0.000, lowest 100%, α 1.00
450 K: E +3.5, F +3.5, S 0.000, C 0.000, lowest 100%, α 1.00
600 K: E +3.5, F +3.5, S 0.000, C 0.001, lowest 100%, α 1.00
750 K: E +3.5, F +3.5, S 0.000, C 0.003, lowest 100%, α 1.00
900 K: E +3.6, F +3.5, S 0.001, C 0.007, lowest 99%, α 0.99
1050 K: E +3.7, F +3.5, S 0.003, C 0.014, lowest 97%, α 0.98
1200 K: E +4.0, F +3.4, S 0.005, C 0.022, lowest 95%, α 0.96
1500 K: E +4.8, F +3.2, S 0.012, C 0.040, lowest 87%, α 0.91
1800 K: E +6.0, F +2.8, S 0.021, C 0.055, lowest 75%, α 0.82

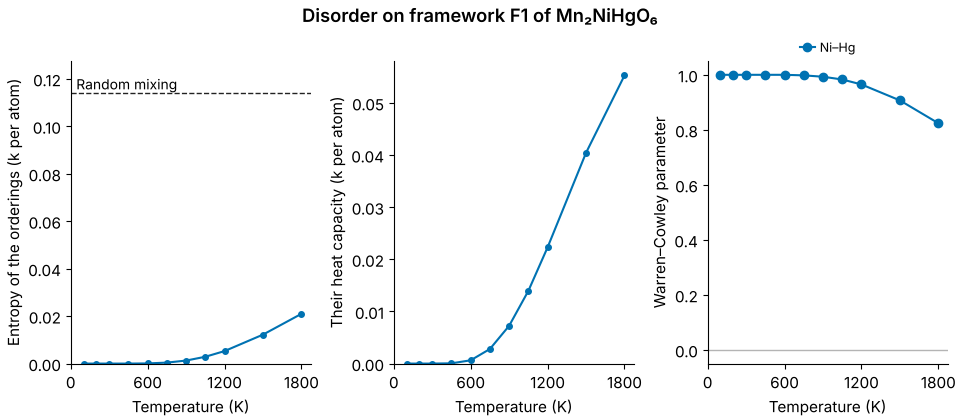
The orderings of framework F1 in equilibrium, without vibrations. Their entropy is 0.000 k per atom at 300 K and 0.001 at 900 K, against 0.114 for random mixing. A negative Warren–Cowley parameter means that unlike neighbours are commoner than by chance.

The lowest ordering of F1:
P-1; a 4.961, b 5.890, c 8.201, α 74.7, β 80.5, γ 73.6
Mn 2i 0.505 0.178 0.342
Mn 2i 0.988 0.355 0.170
Ni 1g 0.000 0.500 0.500
Ni 1b 0.000 0.000 0.500
Hg 2i 0.346 0.809 0.109
O 2i 0.228 0.474 0.273
O 2i 0.715 0.854 0.443
O 2i 0.767 0.334 0.388
O 2i 0.817 0.659 0.047
O 2i 0.760 0.949 0.727
O 2i 0.264 0.808 0.861
Mn has 6 O at 1.85–1.94 Å; Ni has 6 O at 2.02–2.15 Å; Hg has 4 O at 2.11–2.27 Å.
Volume 11.04 Å³/atom. Energy +3.5 meV/atom.

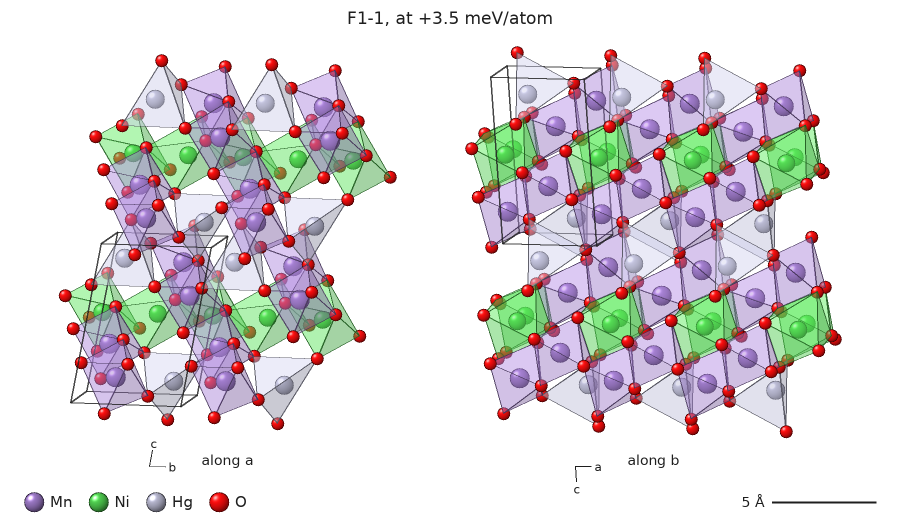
F1-1, at +3.5 meV/atom, seen along a (left) and along b (right), with its conventional cell outlined. Polyhedra are drawn round Mn, Ni and Hg.

The special quasirandom structure of F1, relaxed:
P1; a 8.727, b 8.989, c 9.902, α 105.0, β 104.1, γ 106.9
Mn 0.315 0.474 0.972
Mn 0.153 0.652 0.830
Mn 0.848 0.009 0.508
Mn 0.675 0.174 0.344
Mn 0.325 0.828 0.661
Mn 0.168 0.006 0.510
Mn 0.833 0.325 0.152
Mn 0.664 0.494 0.996
Mn 0.326 0.170 0.328
Mn 0.150 0.313 0.149
Mn 0.843 0.666 0.836
Mn 0.681 0.836 0.680
Ni 0.886 0.958 0.164
Ni 0.490 0.324 0.155
Ni 0.108 0.027 0.836
Ni 0.890 0.302 0.830
Ni 0.505 0.669 0.839
Ni 0.511 0.377 0.659
Hg 0.112 0.724 0.204
Hg 0.478 0.689 0.318
Hg 0.490 0.989 0.003
Hg 0.112 0.385 0.508
Hg 0.878 0.613 0.471
Hg 0.556 0.087 0.583
O 0.234 0.526 0.131
O 0.449 0.111 0.202
O 0.764 0.112 0.186
O 0.366 0.693 0.974
O 0.634 0.967 0.366
O 0.056 0.721 0.967
O 0.732 0.375 0.303
O 0.949 0.951 0.367
O 0.247 0.255 0.992
O 0.871 0.224 0.503
O 0.109 0.434 0.831
O 0.537 0.538 0.120
O 0.227 0.871 0.815
O 0.449 0.437 0.844
O 0.746 0.439 0.832
O 0.357 0.048 0.674
O 0.618 0.279 0.010
O 0.062 0.062 0.644
O 0.746 0.721 0.994
O 0.929 0.254 0.012
O 0.267 0.618 0.684
O 0.865 0.537 0.145
O 0.131 0.786 0.503
O 0.552 0.888 0.807
O 0.273 0.232 0.506
O 0.459 0.786 0.542
O 0.748 0.790 0.511
O 0.363 0.372 0.296
O 0.624 0.618 0.691
O 0.055 0.401 0.283
O 0.788 0.061 0.688
O 0.936 0.589 0.696
O 0.270 0.964 0.360
O 0.888 0.876 0.822
O 0.110 0.108 0.182
O 0.559 0.264 0.469
Mn has 6 O at 1.83–1.98 Å; Ni has 4 to 6 O at 1.92–2.14 Å; Hg has 4 to 6 O at 2.10–2.67 Å (uncounted ones from 2.60).
Volume 11.22 Å³/atom. Energy +59.5 meV/atom.

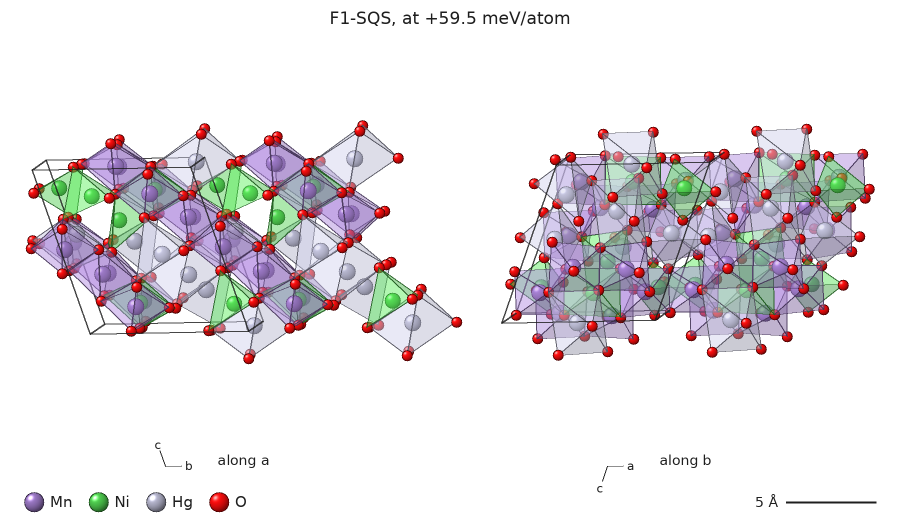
F1-SQS, at +59.5 meV/atom, seen along a (left) and along b (right), with its conventional cell outlined. Polyhedra are drawn round Mn, Ni and Hg.

## Framework F2

Framework F2 was taken from state S6. In its cell of 60 atoms, Mn and Ni share sites, which gives 18564 arrangements. With the shared sites taken as alike it has space group P1, and 1 symmetry operations map the cell on itself. 770 distinct ones were relaxed. A lattice cluster expansion proposed most of them, by importance sampling, but every energy is the potential's own.

At 300 K, kT = 0.02585 eV. For F2, the 10 largest terms g exp(−ΔE/kT), with ΔE in eV for the cell of 60 atoms above its lowest ordering, and g the number of arrangements that an ordering stands for:
1 × exp(−0.0000/0.02585) = 1
1 × exp(−0.2999/0.02585) = 9.146e-06
1 × exp(−0.3124/0.02585) = 5.644e-06
1 × exp(−0.3616/0.02585) = 8.415e-07
1 × exp(−0.3927/0.02585) = 2.529e-07
1 × exp(−0.4108/0.02585) = 1.255e-07
1 × exp(−0.4163/0.02585) = 1.013e-07
1 × exp(−0.4222/0.02585) = 8.091e-08
1 × exp(−0.4276/0.02585) = 6.566e-08
1 × exp(−0.4338/0.02585) = 5.158e-08
The other 760 orderings add 2.596e-09.
Z = 1, so F = −kT ln Z = 0.0000 eV for the cell, or 0.00 meV/atom. The mean ΔE is 0.0000 eV, so S = ln Z + ⟨ΔE⟩/kT = 0.000 + 0.000 = 0.000 k for the cell, against ln 18564 = 9.829 k for a random arrangement.

At 900 K, kT = 0.07756 eV. For F2, the 10 largest terms g exp(−ΔE/kT), with ΔE in eV for the cell of 60 atoms above its lowest ordering, and g the number of arrangements that an ordering stands for:
1 × exp(−0.0000/0.07756) = 1
1 × exp(−0.2999/0.07756) = 0.02091
1 × exp(−0.3124/0.07756) = 0.0178
1 × exp(−0.3616/0.07756) = 0.009441
1 × exp(−0.3927/0.07756) = 0.006324
1 × exp(−0.4108/0.07756) = 0.005006
1 × exp(−0.4163/0.07756) = 0.004662
1 × exp(−0.4222/0.07756) = 0.004325
1 × exp(−0.4276/0.07756) = 0.004034
1 × exp(−0.4338/0.07756) = 0.003722
The other 760 orderings add 0.008216.
Z = 1.084, so F = −kT ln Z = -0.0063 eV for the cell, or -0.10 meV/atom. The mean ΔE is 0.0296 eV, so S = ln Z + ⟨ΔE⟩/kT = 0.081 + 0.381 = 0.463 k for the cell, against ln 18564 = 9.829 k for a random arrangement.

For F2 against temperature: the mean energy and the free energy of the arrangements (meV/atom above the lowest state, without vibrations), their entropy and heat capacity (k per atom), the lowest ordering's share, and the Warren–Cowley parameters of nearest shared sites (Mn-Ni), which are negative where unlike neighbours are commoner than by chance. Where the atoms' sizes differ much, that shell can miss the longer bonds, and since the parameters are normalised by the overall composition they can then pass their usual bounds. An ordering's symmetry copies count as arrangements here. A random arrangement's entropy is 0.164 k per atom.
100 K: E +6.6, F +6.6, S 0.000, C 0.000, lowest 100%, α -0.33
200 K: E +6.6, F +6.6, S 0.000, C 0.000, lowest 100%, α -0.33
300 K: E +6.6, F +6.6, S 0.000, C 0.000, lowest 100%, α -0.33
450 K: E +6.6, F +6.6, S 0.000, C 0.001, lowest 100%, α -0.33
600 K: E +6.7, F +6.6, S 0.001, C 0.006, lowest 99%, α -0.33
750 K: E +6.8, F +6.6, S 0.003, C 0.017, lowest 97%, α -0.33
900 K: E +7.1, F +6.5, S 0.008, C 0.031, lowest 92%, α -0.33
1050 K: E +7.6, F +6.4, S 0.014, C 0.048, lowest 85%, α -0.33
1200 K: E +8.4, F +6.2, S 0.021, C 0.065, lowest 76%, α -0.32
1500 K: E +10.5, F +5.4, S 0.040, C 0.099, lowest 56%, α -0.31; 4.8% rests on samples worth 37 independent ones
1800 K: E +13.4, F +4.1, S 0.060, C 0.119, lowest 38%, α -0.29; 13% rests on samples worth 49 independent ones

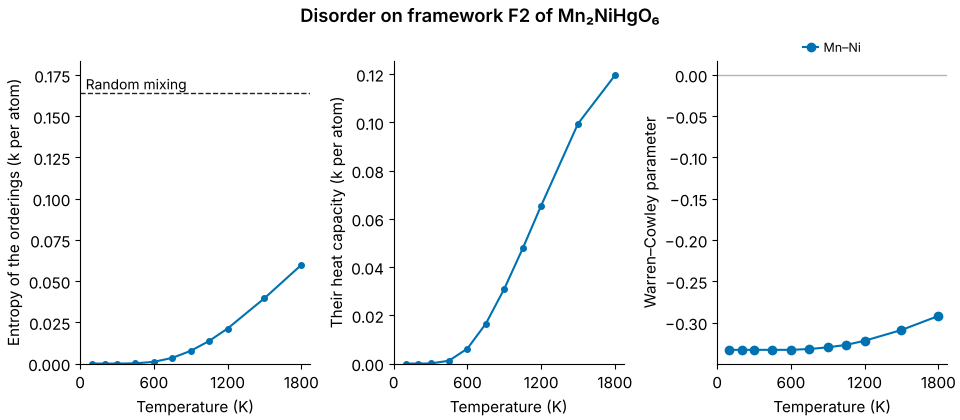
The orderings of framework F2 in equilibrium, without vibrations. Their entropy is 0.000 k per atom at 300 K and 0.008 at 900 K, against 0.164 for random mixing. A negative Warren–Cowley parameter means that unlike neighbours are commoner than by chance.

The lowest ordering of F2:
P1; a 4.971, b 10.547, c 13.218, α 92.8, β 99.9, γ 93.7
Mn 0.889 0.230 0.521
Mn 0.445 0.233 0.636
Mn 0.238 0.757 0.692
Mn 0.765 0.240 0.302
Mn 0.559 0.762 0.357
Mn 0.108 0.774 0.473
Mn 0.900 0.724 0.023
Mn 0.443 0.730 0.141
Mn 0.233 0.255 0.190
Mn 0.770 0.739 0.805
Mn 0.553 0.263 0.854
Mn 0.098 0.269 0.973
Ni 0.504 0.999 0.498
Ni 0.332 0.235 0.411
Ni 0.672 0.759 0.582
Ni 0.500 0.497 0.998
Ni 0.331 0.730 0.911
Ni 0.670 0.264 0.083
Hg 0.044 0.955 0.237
Hg 0.502 0.997 0.997
Hg 0.957 0.038 0.758
Hg 0.023 0.452 0.747
Hg 0.299 0.495 0.524
Hg 0.951 0.539 0.260
O 0.211 0.134 0.526
O 0.666 0.135 0.408
O 0.993 0.329 0.417
O 0.142 0.340 0.617
O 0.723 0.126 0.611
O 0.590 0.328 0.535
O 0.529 0.155 0.188
O 0.016 0.668 0.577
O 0.340 0.864 0.588
O 0.475 0.839 0.807
O 0.082 0.149 0.285
O 0.919 0.846 0.709
O 0.873 0.673 0.372
O 0.354 0.154 0.749
O 0.633 0.845 0.244
O 0.788 0.865 0.470
O 0.405 0.670 0.462
O 0.283 0.875 0.385
O 0.211 0.629 0.026
O 0.669 0.631 0.907
O 0.995 0.826 0.919
O 0.134 0.824 0.124
O 0.721 0.621 0.110
O 0.590 0.822 0.035
O 0.530 0.655 0.689
O 0.004 0.167 0.075
O 0.332 0.361 0.087
O 0.470 0.339 0.304
O 0.086 0.650 0.785
O 0.917 0.347 0.209
O 0.862 0.170 0.870
O 0.368 0.647 0.252
O 0.629 0.348 0.743
O 0.788 0.364 0.968
O 0.409 0.171 0.959
O 0.279 0.373 0.886
Mn has 6 O at 1.82–1.96 Å; Ni has 6 O at 2.01–2.16 Å; Hg has 2 to 5 O at 1.99–2.51 Å.
Volume 11.34 Å³/atom. Energy +6.6 meV/atom.

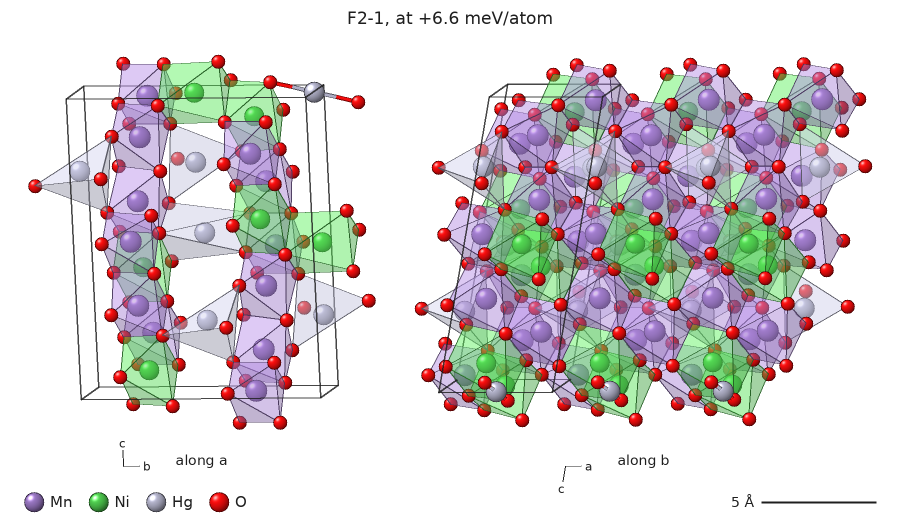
F2-1, at +6.6 meV/atom, seen along a (left) and along b (right), with its conventional cell outlined. Polyhedra are drawn round Mn, Ni and Hg where four to nine neighbours enclose it.

The special quasirandom structure of F2, relaxed:
P1; a 5.032, b 10.617, c 13.286, α 95.4, β 100.1, γ 94.5
Mn 0.496 0.006 0.500
Mn 0.295 0.234 0.421
Mn 0.701 0.759 0.574
Mn 0.604 0.769 0.350
Mn 0.146 0.771 0.464
Mn 0.496 0.499 0.997
Mn 0.349 0.725 0.898
Mn 0.203 0.257 0.203
Mn 0.796 0.738 0.795
Mn 0.645 0.266 0.095
Mn 0.531 0.260 0.860
Mn 0.083 0.268 0.983
Ni 0.858 0.229 0.529
Ni 0.408 0.234 0.642
Ni 0.262 0.765 0.687
Ni 0.741 0.242 0.312
Ni 0.918 0.721 0.014
Ni 0.476 0.736 0.133
Hg 0.103 0.958 0.232
Hg 0.497 0.991 0.001
Hg 0.915 0.040 0.756
Hg 0.989 0.444 0.765
Hg 0.256 0.497 0.550
Hg 0.013 0.554 0.231
O 0.177 0.122 0.508
O 0.601 0.135 0.417
O 0.997 0.325 0.436
O 0.101 0.326 0.634
O 0.688 0.125 0.613
O 0.513 0.328 0.538
O 0.493 0.163 0.181
O 0.015 0.672 0.561
O 0.412 0.868 0.580
O 0.514 0.835 0.817
O 0.076 0.147 0.293
O 0.918 0.848 0.699
O 0.911 0.679 0.359
O 0.339 0.150 0.755
O 0.681 0.860 0.253
O 0.834 0.862 0.478
O 0.450 0.672 0.460
O 0.323 0.880 0.387
O 0.232 0.616 0.988
O 0.649 0.630 0.883
O 0.052 0.822 0.906
O 0.175 0.824 0.122
O 0.721 0.614 0.100
O 0.579 0.813 0.020
O 0.575 0.658 0.666
O 0.947 0.174 0.083
O 0.336 0.359 0.104
O 0.411 0.338 0.324
O 0.108 0.646 0.779
O 0.889 0.351 0.210
O 0.844 0.177 0.871
O 0.407 0.656 0.245
O 0.592 0.359 0.764
O 0.744 0.371 0.994
O 0.425 0.168 0.975
O 0.262 0.370 0.899
Mn has 4 to 6 O at 1.76–2.11 Å; Ni has 5 or 6 O at 1.83–2.14 Å; Hg has 2 to 6 O at 1.99–2.53 Å.
Volume 11.54 Å³/atom. Energy +56.0 meV/atom.

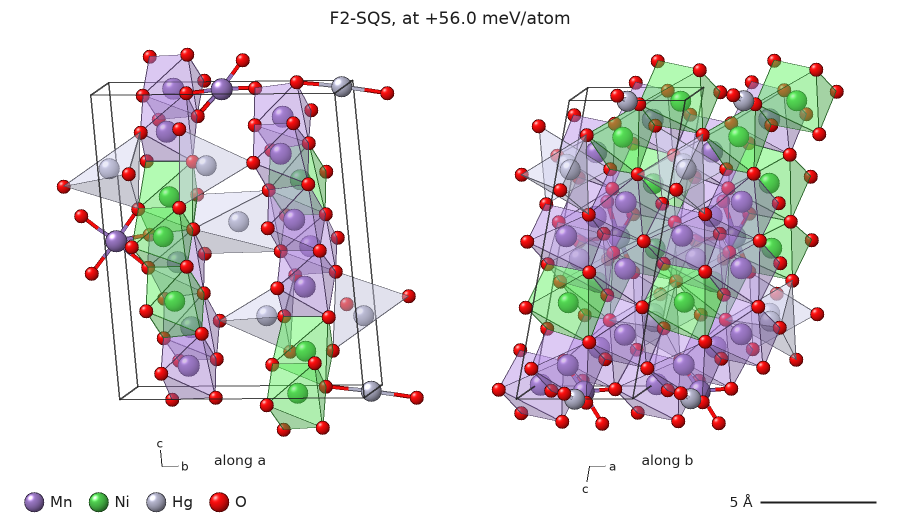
F2-SQS, at +56.0 meV/atom, seen along a (left) and along b (right), with its conventional cell outlined. Polyhedra are drawn round Mn, Ni and Hg where four to nine neighbours enclose it.

## Framework F3

Framework F3 was taken from state S11. In its cell of 30 atoms, Mn and Ni share sites, which gives 84 arrangements. With the shared sites taken as alike it has space group C2/m, and 4 symmetry operations map the cell on itself. Symmetry leaves 27 distinct ones, and all were relaxed. In 2 the atoms left the framework as they relaxed.

At 300 K, kT = 0.02585 eV. For F3, the 10 largest terms g exp(−ΔE/kT), with ΔE in eV for the cell of 30 atoms above its lowest ordering, and g the number of arrangements that an ordering stands for:
1 × exp(−0.0000/0.02585) = 1
4 × exp(−0.1560/0.02585) = 0.009591
2 × exp(−0.2106/0.02585) = 0.0005796
2 × exp(−0.2983/0.02585) = 1.95e-05
2 × exp(−0.3055/0.02585) = 1.476e-05
4 × exp(−0.3627/0.02585) = 3.225e-06
4 × exp(−0.3705/0.02585) = 2.387e-06
4 × exp(−0.3788/0.02585) = 1.729e-06
2 × exp(−0.5143/0.02585) = 4.58e-09
2 × exp(−0.5256/0.02585) = 2.96e-09
The other 17 orderings add 2.22e-16.
Z = 1.01, so F = −kT ln Z = -0.0003 eV for the cell, or -0.01 meV/atom. The mean ΔE is 0.0016 eV, so S = ln Z + ⟨ΔE⟩/kT = 0.010 + 0.062 = 0.073 k for the cell, against ln 84 = 4.431 k for a random arrangement.

The lowest ordering of F3:
C2/m; a 4.992, b 8.704, c 17.324, α 90.0, β 96.3, γ 90.0
Mn 8j 0.613 0.176 0.838
Mn 4h 0.500 0.176 0.500
Ni 4i 0.111 0.000 0.829
Ni 2c 0.000 0.000 0.500
Hg 4i 0.561 0.000 0.668
Hg 2a 0.000 0.000 0.000
O 8j 0.409 0.320 0.778
O 4i 0.454 0.000 0.777
O 8j 0.807 0.327 0.894
O 4i 0.789 0.000 0.895
O 8j 0.300 0.325 0.442
O 4i 0.336 0.000 0.440
Mn has 6 O at 1.84–1.98 Å; Ni has 6 O at 2.02–2.07 Å; Hg has 2 O at 2.00–2.01 Å.
Volume 12.47 Å³/atom. Energy +8.3 meV/atom.

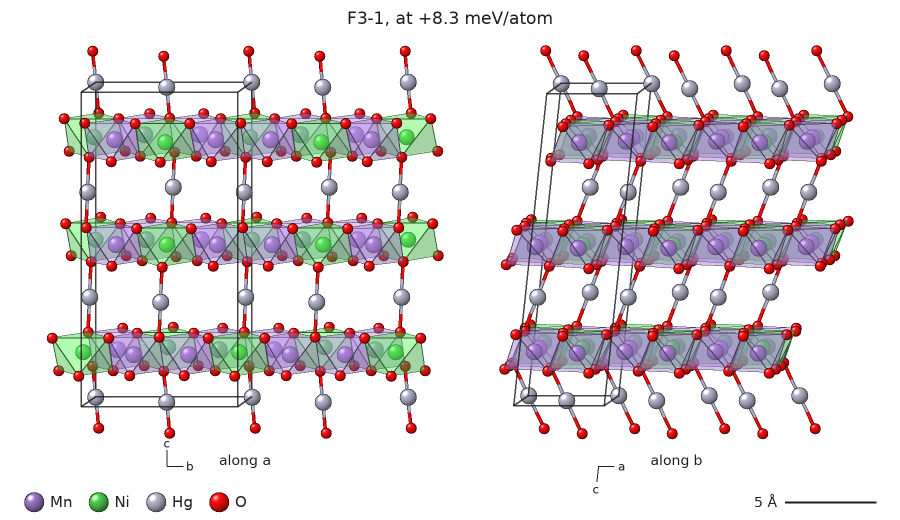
F3-1, at +8.3 meV/atom, seen along a (left) and along b (right), with its conventional cell outlined. Polyhedra are drawn round Mn and Ni.

The special quasirandom structure of F3, relaxed:
P1; a 5.003, b 5.039, c 17.486, α 96.2, β 91.5, γ 119.7
Mn 0.870 0.288 0.172
Mn 0.519 0.608 0.167
Mn 0.117 0.730 0.829
Mn 0.459 0.396 0.832
Mn 0.773 0.055 0.831
Mn 0.374 0.161 0.500
Ni 0.218 0.958 0.170
Ni 0.021 0.484 0.500
Ni 0.677 0.812 0.500
Hg 0.925 0.857 0.335
Hg 0.973 0.023 0.004
Hg 0.052 0.085 0.664
O 0.588 0.983 0.227
O 0.875 0.642 0.227
O 0.230 0.343 0.227
O 0.540 0.278 0.112
O 0.841 0.933 0.111
O 0.178 0.562 0.111
O 0.103 0.099 0.898
O 0.810 0.426 0.885
O 0.788 0.732 0.771
O 0.433 0.035 0.775
O 0.091 0.326 0.770
O 0.473 0.764 0.885
O 0.692 0.159 0.557
O 0.038 0.873 0.558
O 0.396 0.517 0.556
O 0.649 0.459 0.443
O 0.993 0.090 0.441
O 0.353 0.806 0.444
Mn has 6 O at 1.84–2.14 Å; Ni has 6 O at 1.86–2.07 Å; Hg has 2 O at 2.00–2.04 Å.
Volume 12.63 Å³/atom. Energy +59.0 meV/atom.

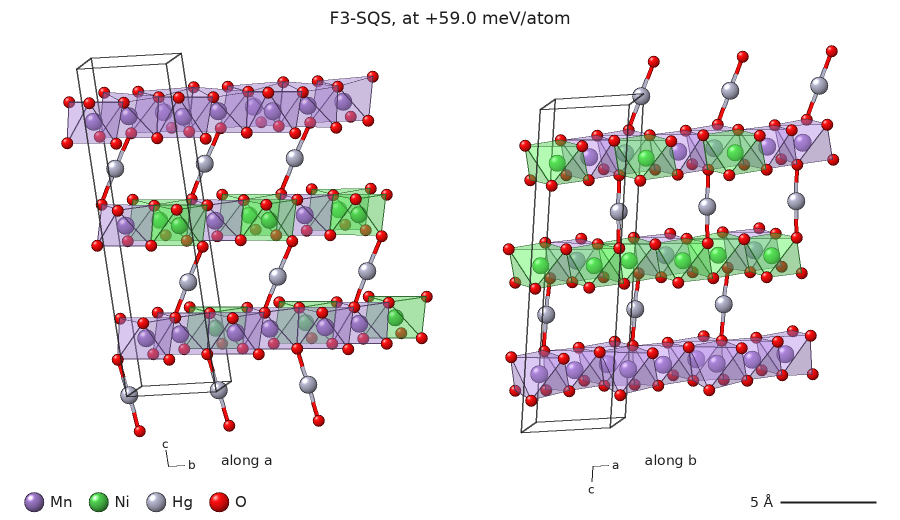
F3-SQS, at +59.0 meV/atom, seen along a (left) and along b (right), with its conventional cell outlined. Polyhedra are drawn round Mn and Ni.

## Competing phases

126 phases of these elements were relaxed in the same potential. They are known or predicted structures, some with an element swapped. The lowest mixture of them with the composition Mn2NiHgO6, by shares of the atoms, with formation energies in eV per atom:
0.5000 of MnNiO3 (R-3), -1.6227
0.4333 of Mn3Hg2O8 (C2/m), -1.3923
0.0667 of HgO (Pnma), -0.4289
The mixture's formation energy is -1.4433 and that of the lowest state of Mn2NiHgO6 is -1.4179 eV per atom, so the crystal lies 25.4 meV/atom above the mixture at 0 K, without zero-point energy. At 0 K in this potential, Mn2NiHgO6 is unstable against decomposition into MnNiO3, Mn3Hg2O8 and HgO. A competing phase that the list lacks would raise that height.

Other phases, with the space group that each started in, its formation energy in eV per atom and its height in meV per atom above that mixture's plane, which isn't unique, as the mixture has fewer phases than elements:
Hg (P-1) -0.010, 0
HgO (P3221) -0.426, +2
HgO (P3121) -0.426, +2
Mn2O3 (Ia-3) -2.009, +6
Mn2O3 (Pbca) -2.008, +7
Hg (I4/mmm) 0.004, +15
Mn5O8 (C2/m) -1.955, +15
Hg (P6/mmm) 0.006, +16
Mn2NiO4 (P4122) -1.797, +21
Hg (R-3m) 0.011, +21
MnO2 (Pnnm) -1.793, +28
MnO2 (P42/mnm) -1.793, +28
Mn11HgO16 (C222) -1.933, +31
MnHgO3 (R-3) -1.231, +32
Mn3Ni2O8 (C2/m) -1.634, +35
MnO2 (C2/m) -1.785, +35
Mn4O7 (P-1) -1.874, +35
Mn3Ni2O8 (Pmn21) -1.633, +36
Mn3O4 (I41/amd) -2.063, +36
Mn2NiO4 (Imma) -1.781, +37
MnO2 (Pnma) -1.781, +40
Mn3HgO7 (R-3) -1.524, +43
Mn7O13 (P-1) -1.826, +43
Mn6O11 (P-1) -1.834, +43
Mn3O4 (I41/a) -2.055, +43
Mn3O5 (P-1) -1.897, +45
Mn3O5 (C2/c) -1.896, +46
Mn2O3 (C2/c) -1.968, +47
Mn5O9 (P-1) -1.842, +48
Mn3O4 (C2/m) -2.040, +58
Mn7O12 (Im-3) -1.864, +59
Mn4NiO8 (C2/m) -1.746, +73
Mn2NiO4 (Fdd2) -1.743, +75
Mn2NiO4 (I41/amd) -1.743, +75
MnNi6O8 (Fm-3m) -1.348, +77
NiHgO2 (R-3m) -0.800, +77
Mn3O4 (Pbcm) -2.017, +81
Mn15O28 (P-1) -1.774, +91
Mn6O11 (P63/mmc) -1.785, +93
Mn2O3 (R-3c) -1.921, +94
Mn5O8 (F-43m) -1.868, +102
Mn5O8 (R-3m) -1.867, +104
NiO (Fm-3m) -1.203, +123
Mn4NiO8 (C2/m) -1.692, +128
Mn5NiO12 (C2/m) -1.562, +150
MnNi7O8 (Fm-3m) -1.298, +151
Ni17O18 (P-1) -1.145, +168
Ni15O16 (Im-3m) -1.141, +169
MnNi2O4 (Fd-3m) -1.368, +170
MnNi3O4 (Cmmm) -1.396, +175
MnNi3O4 (Pmmm) -1.394, +177
Mn3NiO8 (R-3m) -1.480, +177
Mn3NiO8 (P4332) -1.469, +188
Ni10O11 (P-1) -1.114, +189
Mn3NiO8 (R-3m) -1.467, +190
NiO (P42/mmc) -1.135, +191
Ni9O10 (P-1) -1.108, +193
Ni2HgO4 (I41/amd) -0.808, +193
Ni5O6 (C2/m) -1.084, +198
Ni10O11 (P-1) -1.099, +205
Mn2NiO6 (Cmce) -1.395, +207
MnNi4O8 (C2/m) -1.158, +209
Ni3O4 (Fd-3m) -1.046, +211
Ni3O4 (I41/amd) -1.046, +211
MnNi3O6 (Cmmm) -1.208, +218
Mn2Hg2O7 (Fd-3m) -1.006, +220
Mn9O10 (P-1) -1.991, +239
Mn10O11 (P-1) -1.990, +248
Ni2O3 (R-3c) -0.978, +252
Mn10O11 (P-1) -1.971, +266
Ni2O3 (Ia-3) -0.958, +272
Mn17O18 (P-1) -1.985, +280
MnHg13 (C2/m) 0.008, +287
Ni5O8 (C2/m) -0.927, +288
MnO (Fm-3m) -2.009, +298
MnO (Pmmn) -2.009, +298
NiHg4 (Im-3m) -0.070, +299
Ni5O8 (F-43m) -0.891, +325
MnO (P63mc) -1.961, +346
MnO (I-4m2) -1.949, +358
MnHgO4 (P21/c) -0.819, +376
Ni15O28 (P-1) -0.803, +378
MnHgO4 (Cmcm) -0.810, +385
NiO2 (R-3m) -0.770, +396
NiO2 (P-3m1) -0.769, +397
NiO2 (C2/m) -0.769, +397
NiO2 (R-3m) -0.755, +412
Mn2NiO8 (P-3) -0.957, +509
Mn8O21 (P-1) -1.142, +510
MnO3 (Imma) -0.938, +639
Mn3NiO10 (R-3) -0.892, +649
Mn2O7 (P21/c) -0.839, +658
MnHg4 (Im-3m) 0.084, +845
O2 (C2/m) 0.000, +848
O2 (P41212) 0.003, +851
Mn2Hg5 (P4/mbm) -0.029, +1055
Ni (Fm-3m) 0.000, +1805
Ni (P63/mmc) 0.021, +1826
MnHg (Pm-3m) -0.019, +1869
Ni (Im-3m) 0.082, +1887
MnNi8 (I4/mmm) -0.057, +1965
MnNi7 (Fm-3m) -0.065, +1985
MnNi5 (Cmmm) -0.093, +2038
MnNi4 (I4/m) -0.084, +2113
MnNi3 (Pm-3m) -0.152, +2143
MnNi3 (I4/mmm) -0.133, +2162
MnNi3 (P63/mmc) -0.128, +2167
MnNi2 (Pnma) -0.134, +2324
Mn11Ni21 (P4/mmm) -0.133, +2346
Mn3Ni5 (Cmmm) -0.142, +2398
MnNi (Pm-3m) -0.189, +2597
Mn3Ni2 (P4/mmm) -0.130, +2852
Mn3Ni (Pmmm) -0.048, +3228
Mn (I-43m) 0.000, +3766
Mn (P4132) 0.033, +3799
Mn (Fm-3m) 0.045, +3811

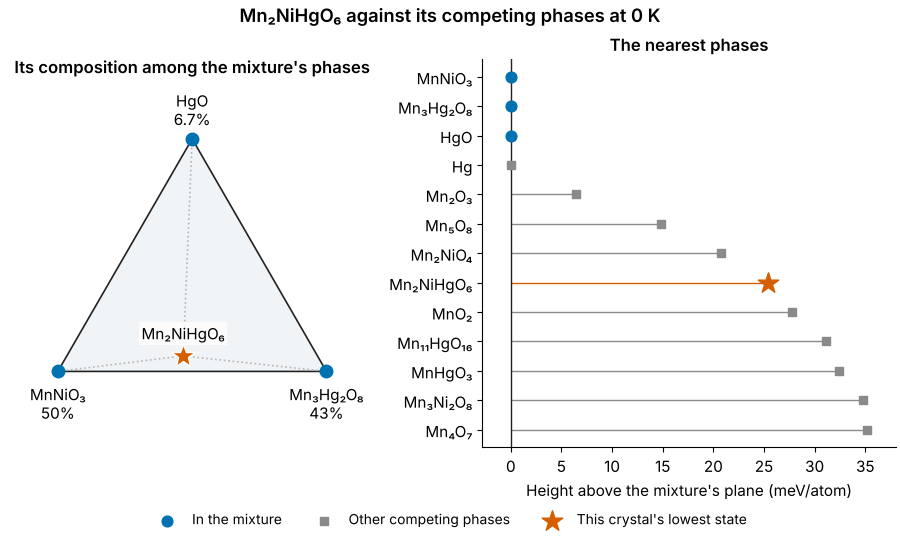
At 0 K the lowest state of Mn2NiHgO6 lies 25.4 meV/atom above the lowest mixture of the competing phases that were tried, which by shares of the atoms is 50% MnNiO3, 43% Mn3Hg2O8 and 6.7% HgO. On the right, the lowest form of each nearby phase is set against a plane through the mixture's energies. With fewer phases than elements that plane isn't unique, so the other phases' heights depend on its choice.

## The polymorphs against temperature

A polymorph is one ordered structure, or one framework with all its orderings, and states of nearly the same structure count as one. Its free energy is its static energy, with the free energy of its own orderings if it has any, plus harmonic vibrations, which for a framework are interpolated between those of up to three orderings. The symmetry copies of a framework's lowest ordering don't count as entropy in it, though some may remain where its symmetry wasn't found. Polymorphs don't mix: at each temperature the crystal takes the one of lowest free energy. The harmonic estimate flatters floppy frameworks, above all when hot, and knows nothing of melting. Orderings are worked out for only a few frameworks at most, so any other polymorph has no entropy of mixing, and its free energy is an upper bound.

The polymorphs in order of free energy at 300 K, with the space group (at a tolerance of its own, so it can differ from the other tables') and the volume in Å³/atom of the lowest state, and the energy in meV per atom above the products: static, and then the free energy at 100, 300, 600 and 900 K:
S1, R-3, 10.44: +25.4; +24.4, +24.1, +23.2, +66.7
S2, R-3c, 10.44: +25.9; +25.2, +25.0, +24.4, +68.4
F1, P-1, 11.04: +28.9; +28.1, +27.1, +25.3, +68.1 (orderings of one framework)
S4, P-1, 11.36: +29.6; +29.5, +28.4, +27.0, +70.1
F2, P1, 11.34: +32.0; +31.7, +30.6, +29.2, +72.2 (orderings of one framework)
S5, P-1, 12.55: +30.3; +31.4, +31.2, +31.5, +76.5
S9, P-1, 10.45: +33.5; +32.2, +31.4, +29.7, +72.6
S7, P1, 11.33: +32.7; +32.4, +31.4, +30.0, +73.2
S15, C2, 10.46: +34.2; +33.1, +32.5, +31.2, +74.5
S32, P-1, 11.23: +35.4; +34.6, +33.6, +32.0, +75.0
F3, C2/m, 12.47: +33.7; +34.7, +34.4, +33.9, +77.3 (orderings of one framework)
S10, Cmc21, 12.40: +33.5; +34.6, +34.5, +34.8, +79.9
S71, P-1, 11.47: +37.0; +36.6, +35.4, +33.7, +76.6
S88, P3, 10.44: +37.6; +36.1, +35.5, +34.0, +77.0
S691, P3, 11.86: +60.6; +61.1, +60.5, +60.1, +104.3 (vibrations borrowed from the most alike state)

Would Mn2NiHgO6 split into other compounds? At each temperature in K, its lowest polymorph, that polymorph's free energy in meV per atom above the products', so that it splits where this is positive, and the reaction:
0 (static): S1, +25.4; 3 Mn2NiHgO6 → 3 MnNiO3 + Mn3Hg2O8 + HgO
100: S1, +24.4; 3 Mn2NiHgO6 → 3 MnNiO3 + Mn3Hg2O8 + HgO
200: S1, +24.3; 3 Mn2NiHgO6 → 3 MnNiO3 + Mn3Hg2O8 + HgO
300: S1, +24.1; 3 Mn2NiHgO6 → 3 MnNiO3 + Mn3Hg2O8 + HgO
450: S1, +23.6; 3 Mn2NiHgO6 → 3 MnNiO3 + Mn3Hg2O8 + HgO
600: S1, +23.2; 3 Mn2NiHgO6 → 3 MnNiO3 + Mn3Hg2O8 + HgO
750: S1, +28.2; 4 Mn2NiHgO6 → 2 Mn2O3 + 4 MnNiO3 + 3 O2 (gas) + 4 Hg (gas)
900: S1, +66.7; 4 Mn2NiHgO6 → 2 Mn2O3 + 4 MnNiO3 + 3 O2 (gas) + 4 Hg (gas)

In this potential, at 100, 200, 300, 450 and 600 K Mn2NiHgO6 is unstable, and would split into HgO, Mn3Hg2O8 and MnNiO3; at 750 and 900 K it is unstable, and would split into Mn2O3, MnNiO3, Hg gas and O2 gas. The products are the lowest mixture of the competing phases at each temperature, as ordered harmonic solids or ideal gases at 1 bar. There are no liquids, so a temperature at which a gas appears is rough. They form no solid solutions, which flatters a hot crystal. Nothing here says how fast it would split. Among the products at 0 K, Mn3Hg2O8 came from a known structure with an element swapped. HgO had over 1% of imaginary modes in a small supercell, which were counted as real, so the products' free energy is rough.

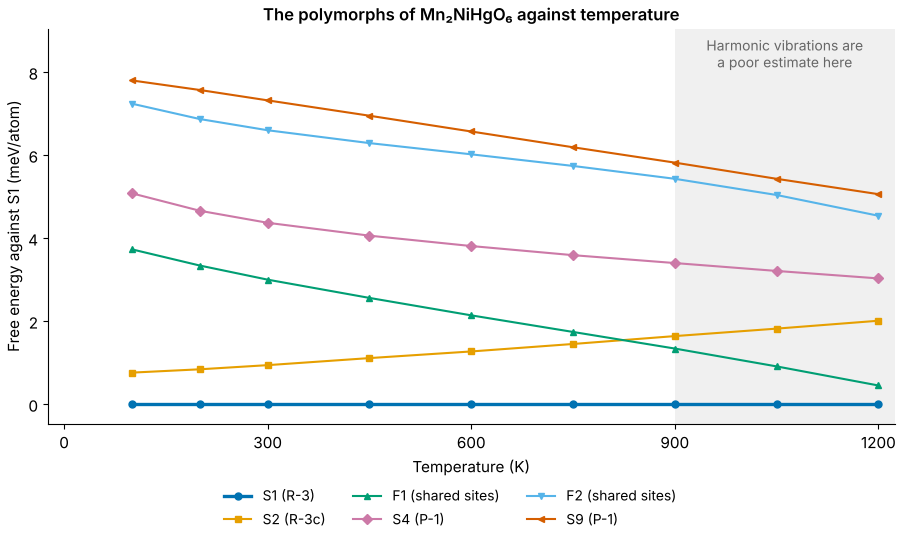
The free energies of the 6 polymorphs that come nearest to the lowest at some temperature up to 900 K, each with harmonic vibrations and any orderings of its own. The lowest is S1 from 100 to 900 K. The next is S2 at 300 K, 0.9 meV/atom higher, and F1 at 900 K, 1.3 meV/atom higher.

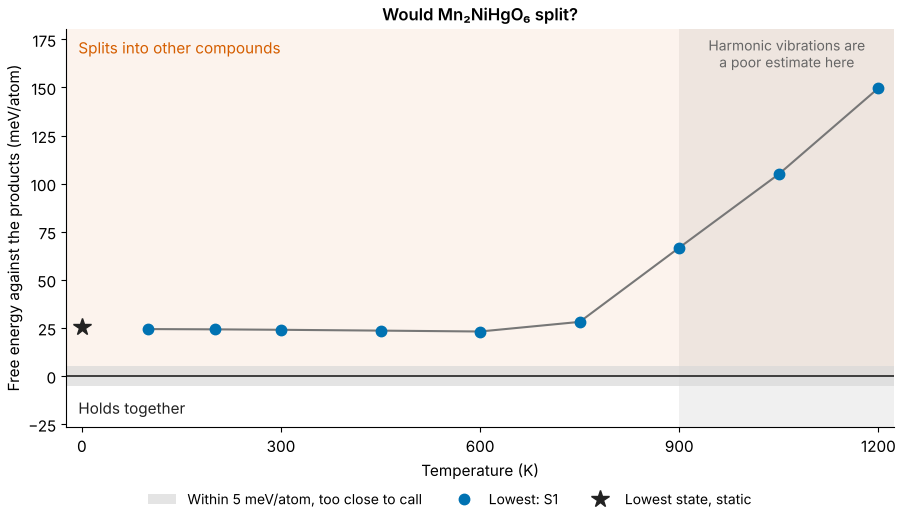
The free energy of the lowest polymorph against the lowest products at each temperature, in the learned potential with harmonic vibrations on both sides. It lies at +24.1 meV/atom at 300 K and +66.7 at 900 K. The products are HgO, Mn3Hg2O8 and MnNiO3 at 300 K, and Mn2O3, MnNiO3, Hg gas and O2 gas at 900 K. By 1200 K they are Mn2NiO4, Hg gas and O2 gas. They form no solid solutions, and nothing is allowed to melt.
